# Charges and bonding: Mn2Cu2Sn2O9, polymorph F1

The nominal charges in Mn2Cu2Sn2O9 are Mn +4, Cu +1, Sn +4 and O -2.

Values are for ordering F1-1 (P-1) alone. It stands for 100% of this polymorph's weight at 300 K, which includes any orderings that have no DFT of their own.

Bader's analysis divides space at the surfaces across which the electron density has no gradient, so that each nucleus has a basin. The basins were found in the density of all electrons, rebuilt from the projector-augmented waves, with the weights of Yu and Trinkle in critic2. The smooth valence density was then added up in them, since a grid can't resolve the cusps at the nuclei.

The cell has 30 atoms, and these vectors in Å, which fix the axes x, y and z and all fractional coordinates: a₁ = (5.6211, -0.0228, -0.0016); a₂ = (-1.0386, 8.0463, -0.0057); a₃ = (-2.3385, -3.5371, 7.2367). The density is that of r²SCAN+rVV10 in VASP at 600 eV, on a 3×3×3 mesh of k-points, and is tabulated on a grid of 96×144×144 points. A Hubbard U − J of 3.6 eV on the d shell of Mn and 3.6 eV on the d shell of Cu is added, as calculated in VASP for this composition (for Mn chosen within the range tried to match half of HSE06's gap; for Cu chosen within the range tried to match HSE06's moment), and the structure is kept as it was relaxed, without a U and with the relaxation's own spins. The spins are parallel, as in the relaxation, which need not be the lowest order.

```
       N       E                     dE             d eps       ncg     rms          rms(c)
DAV:   1     0.111444760824E+05    0.11144E+05   -0.10260E+05 18462   0.953E+03
DAV:   2     0.461053466774E+04   -0.65339E+04   -0.57660E+04 14071   0.251E+03
DAV:   3     0.114785642084E+04   -0.34627E+04   -0.32766E+04 15251   0.119E+03
DAV:   4     0.735506441563E+01   -0.11405E+04   -0.10403E+04 18956   0.865E+02
DAV:   5    -0.336105226536E+03   -0.34346E+03   -0.31076E+03 19926   0.623E+02
DAV:   6    -0.444609125240E+03   -0.10850E+03   -0.10156E+03 20480   0.379E+02    0.669E+01
DAV:   7    -0.330491404696E+03    0.11412E+03   -0.31144E+02 17686   0.279E+02    0.447E+01
DAV:   8    -0.338472065517E+03   -0.79807E+01   -0.13981E+02 19592   0.178E+02    0.339E+01
DAV:   9    -0.340042129061E+03   -0.15701E+01   -0.44776E+01 19000   0.157E+02    0.284E+01
DAV:  10    -0.340762348598E+03   -0.72022E+00   -0.36332E+01 19384   0.111E+02    0.189E+01
DAV:  11    -0.342688571627E+03   -0.19262E+01   -0.15415E+01 19544   0.664E+01    0.146E+01
DAV:  12    -0.344106517360E+03   -0.14179E+01   -0.50884E+00 19808   0.519E+01    0.111E+01
DAV:  13    -0.344280100608E+03   -0.17358E+00   -0.41517E+00 19888   0.765E+01    0.612E+00
DAV:  14    -0.344603951200E+03   -0.32385E+00   -0.16237E+00 20256   0.383E+01    0.416E+00
DAV:  15    -0.344611580649E+03   -0.76294E-02   -0.37069E-01 20456   0.101E+01    0.219E+00
DAV:  16    -0.344618294103E+03   -0.67135E-02   -0.88862E-02 19488   0.753E+00    0.154E+00
DAV:  17    -0.344617686751E+03    0.60735E-03   -0.81243E-02 19856   0.534E+00    0.641E-01
DAV:  18    -0.344620620671E+03   -0.29339E-02   -0.20857E-02 18088   0.307E+00    0.382E-01
DAV:  19    -0.344621331132E+03   -0.71046E-03   -0.60513E-03 20496   0.133E+00    0.239E-01
DAV:  20    -0.344621634365E+03   -0.30323E-03   -0.28885E-03 19848   0.168E+00    0.142E-01
DAV:  21    -0.344621770900E+03   -0.13653E-03   -0.16997E-03 19640   0.793E-01    0.999E-02
DAV:  22    -0.344621797644E+03   -0.26744E-04   -0.61882E-04 17616   0.598E-01    0.662E-02
DAV:  23    -0.344621894937E+03   -0.97293E-04   -0.24526E-04 16536   0.387E-01    0.372E-02
DAV:  24    -0.344621948292E+03   -0.53355E-04   -0.72412E-05 12712   0.258E-01    0.286E-02
DAV:  25    -0.344621995993E+03   -0.47702E-04   -0.33714E-05  9592   0.206E-01    0.203E-02
DAV:  26    -0.344622043628E+03   -0.47634E-04   -0.34717E-05  9048   0.201E-01    0.148E-02
DAV:  27    -0.344622064814E+03   -0.21187E-04   -0.40804E-05  9248   0.111E-01    0.129E-02
DAV:  28    -0.344622081964E+03   -0.17150E-04   -0.20274E-05  8336   0.125E-01    0.875E-03
DAV:  29    -0.344622095468E+03   -0.13503E-04   -0.82217E-05 10680   0.875E-02    0.752E-03
DAV:  30    -0.344622101528E+03   -0.60602E-05   -0.45813E-05  9784   0.693E-02
   1 F= -.34462210E+03 E0= -.34462210E+03  d E =-.477512E-16  mag=    15.9997
```

This is critic2's table, with the atoms in order of atomic number. Volumes are in bohr³, each of 0.14818 Å³. The last column has the valence electrons in each basin, and the columns cp, ncp and mult, which label the sites, aren't used. Nor are Pop and Lap, the sums of the whole density and its Laplacian, which the cusps spoil.

```
* Integrated atomic properties
# Integrable properties 1 to 4
# Id   cp   ncp   Name  Z   mult     Volume            Pop             Lap          electrons
  1    1    1      O    8   --   8.69865721E+01  9.24105891E+00  1.77807829E-01  7.25651675E+00
  2    2    2      O    8   --   7.58631202E+01  9.24208945E+00  9.91494959E+00  7.21295329E+00
  3    3    3      O    8   --   7.98005800E+01  9.30060279E+00  1.60773794E+00  7.27348032E+00
  4    4    1      O    8   --   8.69865721E+01  9.24105891E+00  1.77807829E-01  7.25651675E+00
  5    5    4      O    8   --   8.14568940E+01  9.24684899E+00  3.43761927E+00  7.25275200E+00
  6    6    5      O    8   --   7.72529164E+01  9.24859500E+00 -1.01073559E+00  7.25897118E+00
  7    7    6      O    8   --   8.32257927E+01  9.24112836E+00  7.13154545E+00  7.25870693E+00
  8    8    4      O    8   --   8.14568940E+01  9.24684899E+00  3.43761927E+00  7.25275200E+00
  9    9    2      O    8   --   7.58631202E+01  9.24208945E+00  9.91494959E+00  7.21295329E+00
  10   10   7      O    8   --   7.91104410E+01  9.26726606E+00 -8.72934387E-01  7.25842330E+00
  11   11   3      O    8   --   7.98005800E+01  9.30060279E+00  1.60773794E+00  7.27348032E+00
  12   12   5      O    8   --   7.72529164E+01  9.24859500E+00 -1.01073559E+00  7.25897118E+00
  13   13   7      O    8   --   7.91104410E+01  9.26726606E+00 -8.72934387E-01  7.25842330E+00
  14   14   8      O    8   --   8.18462194E+01  9.26185373E+00 -4.82092069E-01  7.26866393E+00
  15   15   9      O    8   --   8.59981627E+01  9.24133203E+00 -1.52386215E+00  7.25921263E+00
  16   16   6      O    8   --   8.32257927E+01  9.24112836E+00  7.13154545E+00  7.25870693E+00
  17   17   9      O    8   --   8.59981627E+01  9.24133203E+00 -1.52386215E+00  7.25921263E+00
  18   18   8      O    8   --   8.18462194E+01  9.26185373E+00 -4.82092069E-01  7.26866393E+00
  19   19   10     Mn   25  --   4.90092019E+01  2.28498832E+01  7.86063824E-02  1.30784555E+01
  20   20   11     Mn   25  --   5.27830938E+01  3.59338742E+01 -1.55365837E+01  1.31397398E+01
  21   21   10     Mn   25  --   4.90092019E+01  2.28498832E+01  7.86063825E-02  1.30784555E+01
  22   22   12     Mn   25  --   5.16126366E+01  3.59314715E+01 -1.89342208E+01  1.31374342E+01
  23   23   13     Cu   29  --   6.90765823E+01  2.72309998E+01  2.81678749E-01  1.77891172E+01
  24   24   14     Cu   29  --   6.40504171E+01  2.86146432E+01 -2.54607262E+00  1.77752616E+01
  25   25   14     Cu   29  --   6.40504171E+01  2.86146432E+01 -2.54607262E+00  1.77752616E+01
  26   26   13     Cu   29  --   6.90765823E+01  2.72309998E+01  2.81678749E-01  1.77891172E+01
  27   27   15     Sn   50  --   6.83559838E+01  4.59237440E+01 -2.90345583E-01  1.14501510E+01
  28   28   15     Sn   50  --   6.83559838E+01  4.59237440E+01 -2.90345583E-01  1.14501510E+01
  29   29   16     Sn   50  --   6.90750326E+01  4.62081180E+01  1.33149945E+00  1.14687470E+01
  30   30   16     Sn   50  --   6.90750326E+01  4.62081180E+01  1.33149945E+00  1.14687470E+01
------------------------------------------------------------------------------------------------
  Sum                            2.20661156E+03  5.80101673E+02  5.58020297E-12  2.99999999E+02
```

critic2 took 5.4 s, reading the grids included, with 16 threads (Intel(R) Xeon(R) Processor).

The basins hold 300.000 of the cell's 300 valence electrons, and fill 326.99 of its 326.99 Å³. An atom's charge is the valence count that the calculation gives it, less the electrons N in its basin. Its radius is that of a sphere of the basin's volume.

The moments are sums of VASP's spin density in soft-edged spheres round the atoms, as large as can be without overlapping (radii O 0.85 Å, Mn 0.85 Å, Cu 0.85 Å). They miss the spin between the spheres, so they can lie below VASP's projected moments.

| Site | Atoms | Fractional position | Valence | N | Charge (e) | Volume (Å³) | Radius (Å) | Moment in a sphere (μB) |
| --- | --- | --- | --- | --- | --- | --- | --- | --- |
| Mn1 | 2 | 0.673 0.157 0.498 | 15 | 13.079 | +1.921 | 7.26 | 1.20 | +3.31, +3.31 |
| Mn2 | 1 | 0.500 0.500 0.500 | 15 | 13.140 | +1.860 | 7.82 | 1.23 | +3.36 |
| Mn3 | 1 | 0.000 0.500 0.500 | 15 | 13.137 | +1.863 | 7.65 | 1.22 | +3.37 |
| Cu1 | 2 | 0.060 0.392 0.095 | 19 | 17.789 | +1.211 | 10.24 | 1.35 | -0.71, -0.71 |
| Cu2 | 2 | 0.596 0.179 0.145 | 19 | 17.775 | +1.225 | 9.49 | 1.31 | +0.74, +0.74 |
| Sn1 | 2 | 0.351 0.323 0.804 | 14 | 11.450 | +2.550 | 10.13 | 1.34 | +0.01, +0.01 |
| Sn2 | 2 | 0.038 0.015 0.201 | 14 | 11.469 | +2.531 | 10.24 | 1.35 | +0.01, +0.01 |
| O1 | 2 | 0.452 0.124 0.621 | 6 | 7.256 | -1.256 | 12.89 | 1.45 | +0.03, +0.03 |
| O2 | 2 | 0.210 0.549 0.367 | 6 | 7.213 | -1.213 | 11.24 | 1.39 | -0.05, -0.05 |
| O3 | 2 | 0.331 0.165 0.944 | 6 | 7.274 | -1.274 | 11.83 | 1.41 | +0.03, +0.03 |
| O4 | 2 | 0.602 0.811 0.682 | 6 | 7.253 | -1.253 | 12.07 | 1.42 | +0.09, +0.09 |
| O5 | 2 | 0.128 0.804 0.644 | 6 | 7.259 | -1.259 | 11.45 | 1.40 | +0.10, +0.10 |
| O6 | 2 | 0.692 0.523 0.346 | 6 | 7.259 | -1.259 | 12.33 | 1.43 | -0.01, -0.01 |
| O7 | 2 | 0.882 0.145 0.034 | 6 | 7.258 | -1.258 | 11.72 | 1.41 | +0.01, +0.01 |
| O8 | 2 | 0.724 0.471 0.984 | 6 | 7.269 | -1.269 | 12.13 | 1.43 | -0.05, -0.05 |
| O9 | 2 | 0.036 0.836 0.318 | 6 | 7.259 | -1.259 | 12.74 | 1.45 | 0.00, 0.00 |

For an error bar the charges were found again in r²SCAN+U with lighter settings: 500 eV, a 2×2×2 mesh, a grid of 80×120×120 points and no rVV10.

```
* Integrated atomic properties
# Integrable properties 1 to 4
# Id   cp   ncp   Name  Z   mult     Volume            Pop             Lap          electrons
  1    1    1      O    8   --   8.69564863E+01  9.23990421E+00  8.79125331E+00  7.25487957E+00
  2    2    2      O    8   --   7.58072453E+01  9.26386609E+00 -3.44655430E+00  7.21042962E+00
  3    3    3      O    8   --   7.96696468E+01  9.24077778E+00  6.01388679E-01  7.27164098E+00
  4    4    1      O    8   --   8.69564863E+01  9.23990421E+00  8.79125331E+00  7.25487957E+00
  5    5    4      O    8   --   8.14307841E+01  9.25875710E+00 -9.05735833E-01  7.25264877E+00
  6    6    5      O    8   --   7.72115050E+01  9.24157207E+00  2.78596052E+00  7.25782053E+00
  7    7    6      O    8   --   8.31530548E+01  9.22323341E+00 -1.43509220E+00  7.25667213E+00
  8    8    4      O    8   --   8.14307841E+01  9.25875710E+00 -9.05735832E-01  7.25264877E+00
  9    9    2      O    8   --   7.58072453E+01  9.26386609E+00 -3.44655430E+00  7.21042962E+00
  10   10   7      O    8   --   7.90994531E+01  9.22465407E+00 -4.15351543E-01  7.25841839E+00
  11   11   3      O    8   --   7.96696468E+01  9.24077778E+00  6.01388679E-01  7.27164098E+00
  12   12   5      O    8   --   7.72115050E+01  9.24157207E+00  2.78596052E+00  7.25782053E+00
  13   13   7      O    8   --   7.90994531E+01  9.22465407E+00 -4.15351543E-01  7.25841839E+00
  14   14   8      O    8   --   8.18042605E+01  9.27174236E+00 -9.60161345E-01  7.26867148E+00
  15   15   9      O    8   --   8.59690447E+01  9.28701311E+00  8.15867145E+00  7.25787178E+00
  16   16   6      O    8   --   8.31530548E+01  9.22323341E+00 -1.43509220E+00  7.25667213E+00
  17   17   9      O    8   --   8.59690447E+01  9.28701311E+00  8.15867145E+00  7.25787178E+00
  18   18   8      O    8   --   8.18042605E+01  9.27174236E+00 -9.60161345E-01  7.26867148E+00
  19   19   10     Mn   25  --   4.91122367E+01  2.65707931E+01 -1.27280392E+01  1.30839970E+01
  20   20   11     Mn   25  --   5.29060429E+01  4.62124770E+01 -5.74329823E-01  1.31447336E+01
  21   21   10     Mn   25  --   4.91122367E+01  2.65707931E+01 -1.27280392E+01  1.30839970E+01
  22   22   12     Mn   25  --   5.17082489E+01  4.62090935E+01  1.07464312E+01  1.31414684E+01
  23   23   13     Cu   29  --   6.90280340E+01  2.69116664E+01  2.06143035E+00  1.77898131E+01
  24   24   14     Cu   29  --   6.40906587E+01  2.65348278E+01  1.27955040E+00  1.77765550E+01
  25   25   14     Cu   29  --   6.40906587E+01  2.65348278E+01  1.27955040E+00  1.77765550E+01
  26   26   13     Cu   29  --   6.90280340E+01  2.69116664E+01  2.06143035E+00  1.77898131E+01
  27   27   15     Sn   50  --   6.85180842E+01  4.58523919E+01  3.14890381E-01  1.14500868E+01
  28   28   15     Sn   50  --   6.85180842E+01  4.58523919E+01  3.14890382E-01  1.14500868E+01
  29   29   16     Sn   50  --   6.91481412E+01  5.19704209E+01 -9.18826133E+00  1.14673932E+01
  30   30   16     Sn   50  --   6.91481412E+01  5.19704209E+01 -9.18826133E+00  1.14673932E+01
------------------------------------------------------------------------------------------------
  Sum                            2.20661156E+03  6.14604811E+02  7.47490958E-12  2.99999999E+02
```

critic2 took 3.1 s, reading the grids included, with 16 threads (AMD EPYC).

Then they were found with those settings in the hybrid HSE06, with no U.

```
       N       E                     dE             d eps       ncg     rms          rms(c)
DAV:   1    -0.258679598344E+03   -0.25868E+03   -0.45937E+00  9644   0.376E+01    0.195E+00
DAV:   2    -0.258759778572E+03   -0.80180E-01   -0.74076E-01  9652   0.146E+01    0.137E+00
DAV:   3    -0.258769907446E+03   -0.10129E-01   -0.24987E-01  9796   0.669E+00    0.853E-01
DAV:   4    -0.258773805627E+03   -0.38982E-02   -0.79141E-02  8632   0.302E+00    0.582E-01
DAV:   5    -0.258776182791E+03   -0.23772E-02   -0.23183E-02  7324   0.202E+00    0.417E-01
DAV:   6    -0.258777402672E+03   -0.12199E-02   -0.11664E-02  6684   0.126E+00    0.313E-01
DAV:   7    -0.258777793835E+03   -0.39116E-03   -0.27300E-03  4396   0.107E+00    0.236E-01
DAV:   8    -0.258777976436E+03   -0.18260E-03   -0.20158E-03  4020   0.690E-01    0.182E-01
DAV:   9    -0.258778129282E+03   -0.15285E-03   -0.18236E-03  4104   0.602E-01    0.143E-01
DAV:  10    -0.258778255957E+03   -0.12667E-03   -0.15419E-03  3944   0.539E-01    0.114E-01
DAV:  11    -0.258778295868E+03   -0.39910E-04   -0.64791E-04  3440   0.515E-01    0.904E-02
DAV:  12    -0.258778330180E+03   -0.34312E-04   -0.60927E-04  3436   0.425E-01    0.708E-02
DAV:  13    -0.258778356182E+03   -0.26002E-04   -0.46497E-04  3312   0.459E-01    0.556E-02
DAV:  14    -0.258778386591E+03   -0.30409E-04   -0.42795E-04  3284   0.370E-01
   1 F= -.25877839E+03 E0= -.25877839E+03  d E =-.311726E-35  mag=    16.0000
```

```
* Integrated atomic properties
# Integrable properties 1 to 4
# Id   cp   ncp   Name  Z   mult     Volume            Pop             Lap          electrons
  1    1    1      O    8   --   8.68945440E+01  9.24101789E+00  8.21557601E+00  7.25587801E+00
  2    2    2      O    8   --   7.55539173E+01  9.26118650E+00 -3.65212016E+00  7.20769961E+00
  3    3    3      O    8   --   7.97126134E+01  9.25045949E+00  4.20386912E-01  7.28117814E+00
  4    4    1      O    8   --   8.68946738E+01  9.24101969E+00  8.21558048E+00  7.25588202E+00
  5    5    4      O    8   --   8.13800965E+01  9.26259573E+00 -9.63496433E-01  7.25650205E+00
  6    6    5      O    8   --   7.71200961E+01  9.24354481E+00  2.61583056E+00  7.25980513E+00
  7    7    6      O    8   --   8.30140518E+01  9.22247977E+00 -9.37384400E-01  7.25588094E+00
  8    8    4      O    8   --   8.13801475E+01  9.26259718E+00 -9.63489019E-01  7.25650379E+00
  9    9    2      O    8   --   7.55539249E+01  9.26118657E+00 -3.65210495E+00  7.20769971E+00
  10   10   7      O    8   --   7.92532540E+01  9.23505234E+00 -7.74694654E-01  7.26872741E+00
  11   11   3      O    8   --   7.97127107E+01  9.25046098E+00  4.19816998E-01  7.28118138E+00
  12   12   5      O    8   --   7.71201174E+01  9.24354525E+00  2.61579829E+00  7.25980565E+00
  13   13   7      O    8   --   7.92532473E+01  9.23505221E+00 -7.74651937E-01  7.26872738E+00
  14   14   8      O    8   --   8.19617824E+01  9.28234002E+00 -8.49633354E-01  7.27913106E+00
  15   15   9      O    8   --   8.60456117E+01  9.29165862E+00  7.90092545E+00  7.26253135E+00
  16   16   6      O    8   --   8.30139166E+01  9.22247823E+00 -9.37982704E-01  7.25587713E+00
  17   17   9      O    8   --   8.60454933E+01  9.29165684E+00  7.90143377E+00  7.26252781E+00
  18   18   8      O    8   --   8.19617820E+01  9.28233980E+00 -8.49606385E-01  7.27913062E+00
  19   19   10     Mn   25  --   4.95942387E+01  2.65881814E+01 -1.20611839E+01  1.31010842E+01
  20   20   11     Mn   25  --   5.33775200E+01  4.62229779E+01 -5.73012949E-01  1.31540428E+01
  21   21   10     Mn   25  --   4.95942222E+01  2.65881791E+01 -1.20612492E+01  1.31010827E+01
  22   22   12     Mn   25  --   5.21344325E+01  4.62183188E+01  1.11511999E+01  1.31495529E+01
  23   23   13     Cu   29  --   6.89324040E+01  2.68913663E+01  1.90755429E+00  1.77697286E+01
  24   24   14     Cu   29  --   6.41000695E+01  2.65210544E+01  1.16074470E+00  1.77629245E+01
  25   25   14     Cu   29  --   6.41000695E+01  2.65210546E+01  1.16074630E+00  1.77629245E+01
  26   26   13     Cu   29  --   6.89324016E+01  2.68913656E+01  1.90755691E+00  1.77697282E+01
  27   27   15     Sn   50  --   6.82271934E+01  4.58382577E+01  1.78389600E-01  1.14361234E+01
  28   28   15     Sn   50  --   6.82265855E+01  4.58381607E+01  1.78399307E-01  1.14361049E+01
  29   29   16     Sn   50  --   6.87601369E+01  5.19537252E+01 -8.44936831E+00  1.14510132E+01
  30   30   16     Sn   50  --   6.87603085E+01  5.19537508E+01 -8.44996111E+00  1.14510196E+01
------------------------------------------------------------------------------------------------
  Sum                            2.20661156E+03  6.14607064E+02  4.73043826E-12  2.99999999E+02
```

The error bar is the root of the sum of the squares of the two changes in each element's mean. It covers the settings and the choice between these two functionals, and not the choice of how to divide space.

| Element | First run (e) | Lighter settings (e) | HSE06 (e) | ± |
| --- | --- | --- | --- | --- |
| Mn | +1.891 | +1.886 | +1.874 | 0.014 |
| Cu | +1.218 | +1.217 | +1.234 | 0.017 |
| Sn | +2.541 | +2.541 | +2.556 | 0.015 |
| O | -1.256 | -1.254 | -1.259 | 0.004 |

Hirshfeld's rule divides space otherwise. It shares the density at each point among the atoms in proportion to their free, neutral densities, and usually gives smaller charges. Here it was applied to the smooth valence density of the first run.

```
* Integrated atomic properties
# Integrable properties 1 to 4
# Id   cp   ncp   Name  Z   mult     Volume            Pop             Lap          electrons
  1    1    1      O    8   --   5.28057187E+01  8.31649875E+00 -2.35264783E+00  6.33340221E+00
  2    2    2      O    8   --   4.86204877E+01  8.32868698E+00 -2.16846168E+00  6.30878354E+00
  3    3    3      O    8   --   5.13020553E+01  8.39309026E+00 -2.24456209E+00  6.36745841E+00
  4    4    1      O    8   --   5.28057187E+01  8.31649875E+00 -2.35264783E+00  6.33340221E+00
  5    5    4      O    8   --   5.07513240E+01  8.31088561E+00 -2.36160847E+00  6.31957911E+00
  6    6    5      O    8   --   4.88253374E+01  8.30917379E+00 -2.33461739E+00  6.32442117E+00
  7    7    6      O    8   --   5.14102074E+01  8.29832677E+00 -2.34142345E+00  6.31835576E+00
  8    8    4      O    8   --   5.07513240E+01  8.31088561E+00 -2.36160847E+00  6.31957911E+00
  9    9    2      O    8   --   4.86204877E+01  8.32868698E+00 -2.16846168E+00  6.30878354E+00
  10   10   7      O    8   --   5.06767016E+01  8.34859597E+00 -2.23854222E+00  6.34311654E+00
  11   11   3      O    8   --   5.13020553E+01  8.39309026E+00 -2.24456209E+00  6.36745841E+00
  12   12   5      O    8   --   4.88253374E+01  8.30917379E+00 -2.33461739E+00  6.32442117E+00
  13   13   7      O    8   --   5.06767016E+01  8.34859597E+00 -2.23854222E+00  6.34311654E+00
  14   14   8      O    8   --   5.17570883E+01  8.33779388E+00 -2.27966317E+00  6.34629240E+00
  15   15   9      O    8   --   5.27305187E+01  8.30042108E+00 -2.41739050E+00  6.31639084E+00
  16   16   6      O    8   --   5.14102074E+01  8.29832677E+00 -2.34142345E+00  6.31835576E+00
  17   17   9      O    8   --   5.27305187E+01  8.30042108E+00 -2.41739050E+00  6.31639084E+00
  18   18   8      O    8   --   5.17570883E+01  8.33779388E+00 -2.27966317E+00  6.34629240E+00
  19   19   10     Mn   25  --   9.93113965E+01  2.44006017E+01  4.01405260E+00  1.46150089E+01
  20   20   11     Mn   25  --   9.96367626E+01  3.74122480E+01  3.58419810E+00  1.46074602E+01
  21   21   10     Mn   25  --   9.93113965E+01  2.44006017E+01  4.01405260E+00  1.46150089E+01
  22   22   12     Mn   25  --   9.72974403E+01  3.74231097E+01  3.66362902E+00  1.46193823E+01
  23   23   13     Cu   29  --   9.40970002E+01  2.79488229E+01  1.44745525E+00  1.84863141E+01
  24   24   14     Cu   29  --   8.84615912E+01  2.93622167E+01  1.47793218E+00  1.85001106E+01
  25   25   14     Cu   29  --   8.84615912E+01  2.93622167E+01  1.47793218E+00  1.85001106E+01
  26   26   13     Cu   29  --   9.40970002E+01  2.79488229E+01  1.44745525E+00  1.84863141E+01
  27   27   15     Sn   50  --   1.33852063E+02  4.78552631E+01  5.10751380E+00  1.34017414E+01
  28   28   15     Sn   50  --   1.33852063E+02  4.78552631E+01  5.10751380E+00  1.34017414E+01
  29   29   16     Sn   50  --   1.30237190E+02  4.81227800E+01  5.06804942E+00  1.34056035E+01
  30   30   16     Sn   50  --   1.30237190E+02  4.81227800E+01  5.06804942E+00  1.34056035E+01
------------------------------------------------------------------------------------------------
  Sum                            2.20661156E+03  5.80101673E+02  1.98765449E-10  2.99999999E+02
```

critic2 took 20.2 s, reading the grids included, with 16 threads (Intel(R) Xeon(R) Processor).

| Element | Valence | Mean N | Hirshfeld charge (e) | Bader charge (e) |
| --- | --- | --- | --- | --- |
| Mn | 15 | 14.614 | +0.386 | +1.891 |
| Cu | 19 | 18.493 | +0.507 | +1.218 |
| Sn | 14 | 13.404 | +0.596 | +2.541 |
| O | 6 | 6.331 | -0.331 | -1.256 |

The nominal charges are oxidation states that were assumed with the composition, and not calculated, so they need not be this structure's. Against them the mean Bader charges are Mn +1.89 for +4 (47%), Cu +1.22 for +1 (122%), Sn +2.54 for +4 (64%) and O -1.26 for -2 (63%).

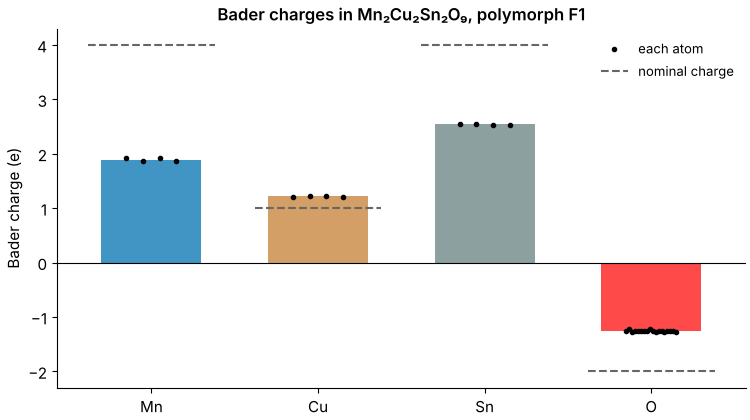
The Bader charge of each atom (dots) and each element's mean (bars), with the assumed nominal charges (dashed).

Neighbours are pairs with no third atom in the sphere that they span, and within 1.2 times either atom's nearest distance, with each distance scaled by the two covalent radii. A contact with under a fifth of the density of the densest one between the same elements is left out, as is one whose line dips twice. Along each pair's straight line the density of all electrons was interpolated, and its least value found. That lies close to the bond critical point of an unbent bond. It is low where closed shells touch, and higher where electrons are shared. Its place divides the distance into two radii.

| Pair | Distance (Å) | In the cell | Least density (e/Å³) | First radius (Å) | Second radius (Å) |
| --- | --- | --- | --- | --- | --- |
| Sn1–O1 | 2.025 | 2 | 0.736 | 1.03 | 0.99 |
| Sn2–O4 | 2.034 | 2 | 0.729 | 1.04 | 1.00 |
| Sn2–O9 | 2.042 | 2 | 0.713 | 1.04 | 1.00 |
| Sn1–O3 | 2.052 | 2 | 0.692 | 1.05 | 1.01 |
| Sn2–O5 | 2.073 | 2 | 0.659 | 1.06 | 1.02 |
| Sn1–O8 | 2.076 | 2 | 0.653 | 1.06 | 1.02 |
| Sn1–O6 | 2.081 | 2 | 0.642 | 1.06 | 1.02 |
| Sn2–O3 | 2.087 | 2 | 0.640 | 1.06 | 1.02 |
| Sn1–O9 | 2.111 | 2 | 0.604 | 1.08 | 1.03 |
| Sn1–O8 | 2.116 | 2 | 0.606 | 1.08 | 1.04 |
| Sn2–O7 | 2.116 | 2 | 0.599 | 1.08 | 1.04 |
| Sn2–O7 | 2.129 | 2 | 0.588 | 1.09 | 1.04 |
| Mn1–O1 | 1.874 | 2 | 0.804 | 0.92 | 0.96 |
| Mn2–O2 | 1.886 | 2 | 0.788 | 0.92 | 0.96 |
| Mn1–O9 | 1.890 | 2 | 0.753 | 0.93 | 0.96 |
| Mn1–O5 | 1.919 | 2 | 0.705 | 0.94 | 0.98 |
| Mn3–O6 | 1.930 | 2 | 0.692 | 0.95 | 0.98 |
| Mn3–O2 | 1.934 | 2 | 0.700 | 0.95 | 0.99 |
| Mn2–O6 | 1.944 | 2 | 0.671 | 0.95 | 0.99 |
| Mn1–O4 | 1.963 | 2 | 0.637 | 0.96 | 1.00 |
| Mn1–O1 | 2.036 | 2 | 0.538 | 1.02 | 1.02 |
| Mn1–O2 | 2.124 | 2 | 0.440 | 1.04 | 1.08 |
| Mn3–O5 | 2.199 | 2 | 0.375 | 1.08 | 1.12 |
| Mn2–O4 | 2.281 | 2 | 0.311 | 1.12 | 1.16 |
| Cu2–O3 | 1.868 | 2 | 0.737 | 0.90 | 0.97 |
| Cu1–O7 | 1.920 | 2 | 0.667 | 0.92 | 1.00 |
| Cu1–O8 | 1.949 | 2 | 0.621 | 0.94 | 1.01 |
| Cu2–O5 | 1.949 | 2 | 0.623 | 0.94 | 1.01 |
| Cu1–O2 | 1.988 | 2 | 0.568 | 0.97 | 1.01 |
| Cu2–O4 | 2.040 | 2 | 0.499 | 0.98 | 1.06 |
| Cu2–O7 | 2.066 | 2 | 0.459 | 0.99 | 1.07 |
| Cu1–O8 | 2.152 | 2 | 0.386 | 1.05 | 1.10 |
| Cu2–Cu2 | 2.797 | 1 | 0.125 | 1.40 | 1.40 |
| Cu1–Cu1 | 2.811 | 1 | 0.154 | 1.41 | 1.41 |

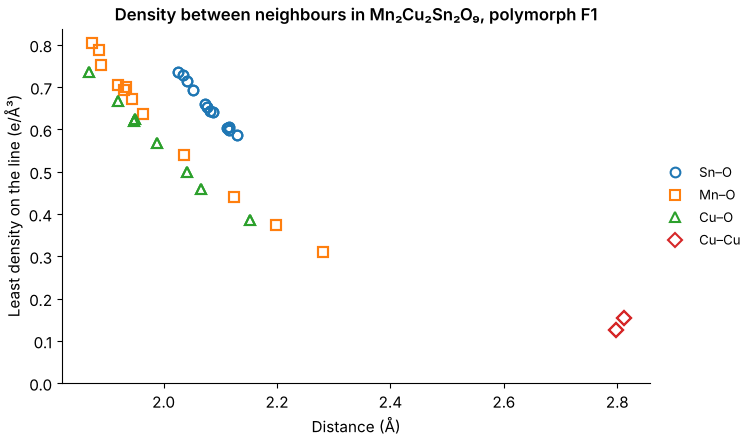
The least electron density on the straight line between each pair of neighbours, against their distance.

This is the density in e/Å³ along the densest contact of each pair of elements, against the share of the way from the first atom to the second.

| Share | Sn–O, 2.03 Å | Mn–O, 1.87 Å | Cu–O, 1.87 Å | Cu–Cu, 2.81 Å |
| --- | --- | --- | --- | --- |
| 0.15 | 33.4 | 20.8 | 37.8 | 16 |
| 0.20 | 21.9 | 14.3 | 20.4 | 4.92 |
| 0.25 | 12.1 | 8.21 | 9.25 | 1.66 |
| 0.30 | 5.78 | 4.23 | 4.09 | 0.67 |
| 0.35 | 2.73 | 2.18 | 1.94 | 0.333 |
| 0.40 | 1.41 | 1.24 | 1.08 | 0.213 |
| 0.45 | 0.893 | 0.877 | 0.783 | 0.167 |
| 0.50 | 0.741 | 0.807 | 0.743 | 0.154 |
| 0.55 | 0.784 | 0.924 | 0.873 | 0.167 |
| 0.60 | 0.979 | 1.21 | 1.17 | 0.213 |
| 0.65 | 1.36 | 1.7 | 1.66 | 0.333 |
| 0.70 | 1.98 | 2.45 | 2.41 | 0.67 |
| 0.75 | 2.94 | 3.55 | 3.52 | 1.66 |
| 0.80 | 4.33 | 5.01 | 5 | 4.92 |
| 0.85 | 6.09 | 6.87 | 6.88 | 16 |

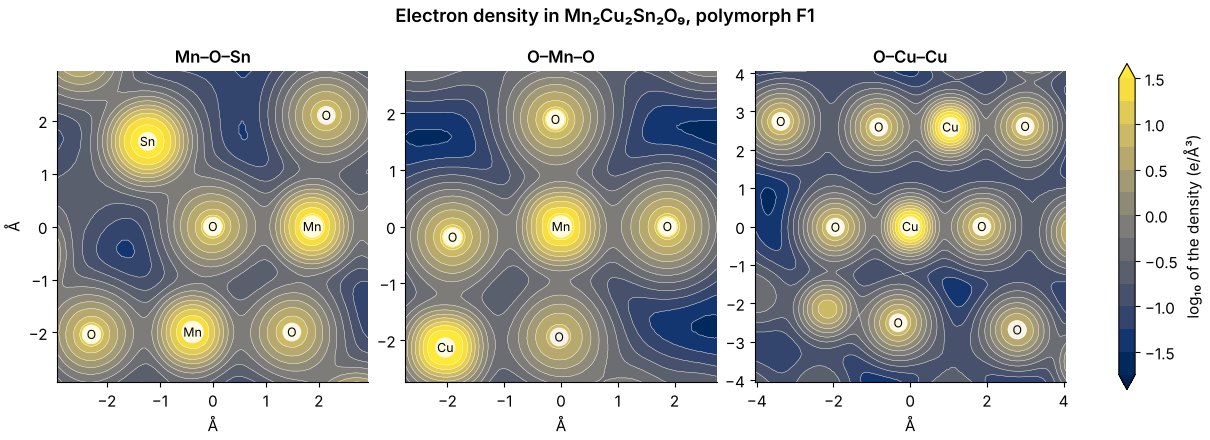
The density of all electrons in planes through Mn–O–Sn, O–Mn–O and O–Cu–Cu, with contours a quarter of a decade apart. Atoms within 0.35 Å of a plane are labelled.

The electron localisation function, ELF, is near 1 where electrons pair, 0.5 in a uniform gas, and near 0 between closed shells. It was found from the smooth valence orbitals, as the mean of the two spins', on a grid of 36×50×50 points, so it is only qualitative near a nucleus, and means nothing inside the cores. These are its values along the same lines.

| Share | Sn–O | Mn–O | Cu–O | Cu–Cu |
| --- | --- | --- | --- | --- |
| 0.25 | 0.04 | 0.67 | 0.45 | 0.32 |
| 0.30 | 0.11 | 0.57 | 0.30 | 0.19 |
| 0.35 | 0.19 | 0.38 | 0.18 | 0.11 |
| 0.40 | 0.24 | 0.20 | 0.11 | 0.09 |
| 0.45 | 0.26 | 0.14 | 0.10 | 0.07 |
| 0.50 | 0.30 | 0.24 | 0.22 | 0.07 |
| 0.55 | 0.44 | 0.48 | 0.48 | 0.07 |
| 0.60 | 0.64 | 0.72 | 0.73 | 0.09 |
| 0.65 | 0.78 | 0.82 | 0.83 | 0.11 |
| 0.70 | 0.82 | 0.84 | 0.84 | 0.19 |
| 0.75 | 0.80 | 0.81 | 0.81 | 0.32 |

| Pair | Mean ELF where the density is least |
| --- | --- |
| Sn–O | 0.29 |
| Mn–O | 0.19 |
| Cu–O | 0.14 |
| Cu–Cu | 0.07 |

Its maxima above 0.6 that lie over 0.45 Å from every nucleus mark bonding pairs, lone pairs, or the closed outer shell of an anion or a cation. One this close to a heavy atom can lie inside its core. In a void with almost no density the function is unreliable. Those over 0.5 Å beyond the nearest atom's covalent radius aren't listed. This is the highest beside each site.

| Nearest site | ELF | Fractional position | Distance (Å) | Next nearest | Its distance (Å) |
| --- | --- | --- | --- | --- | --- |
| O4 | 0.87 | 0.389 0.260 0.360 | 0.57 | Mn2 | 1.76 |
| O8 | 0.87 | 0.778 0.420 0.000 | 0.57 | Cu1 | 1.65 |
| O6 | 0.87 | 0.361 0.560 0.720 | 0.65 | Cu2 | 1.92 |
| O5 | 0.87 | 0.944 0.280 0.400 | 0.65 | Mn3 | 1.60 |
| O1 | 0.86 | 0.500 0.900 0.320 | 0.61 | Mn1 | 1.95 |
| O7 | 0.86 | 0.222 0.860 0.960 | 0.60 | Cu2 | 1.52 |
| O9 | 0.86 | 0.917 0.220 0.720 | 0.59 | Mn1 | 1.81 |
| O2 | 0.86 | 0.222 0.620 0.360 | 0.60 | Mn1 | 1.65 |
| O3 | 0.86 | 0.306 0.220 0.000 | 0.58 | Cu2 | 1.90 |
| Mn3 | 0.73 | 0.917 0.500 0.500 | 0.47 | O2 | 1.62 |
| Mn1 | 0.73 | 0.417 0.860 0.520 | 0.47 | O1 | 1.59 |
| Mn2 | 0.73 | 0.583 0.500 0.500 | 0.47 | O2 | 1.58 |

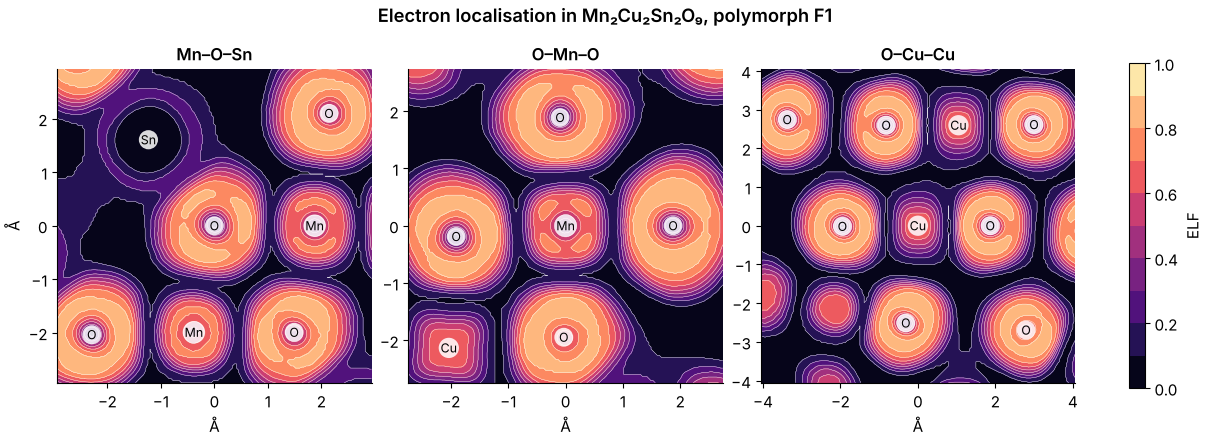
The electron localisation function of the valence electrons in planes through Mn–O–Sn, O–Mn–O and O–Cu–Cu. Atoms within 0.35 Å of a plane are labelled, and values inside their cores mean nothing. Any specks or ragged edges where the density is low are numerical noise.

VASP averages an electron's electrostatic energy in the smooth density over a small sphere round each nucleus. Between atoms of one element, a lower energy tends to bind the core electrons more tightly. It isn't a core level, which also feels exchange and correlation, and the true shape of the atom's own shells inside its sphere. So calculated core levels can split by more or less. These are VASP's values in eV, with the atoms in order of atomic number.

```
 average (electrostatic) potential at core
       1-117.0775       2-118.1832       3-117.5940       4-117.0775       5-117.7988
       6-117.7488       7-117.9708       8-117.7988       9-118.1832      10-118.2873
      11-117.5940      12-117.7488      13-118.2873      14-118.2510      15-117.6886
      16-117.9708      17-117.6886      18-118.2510      19 -93.3097      20 -93.8510
      21 -93.3097      22 -93.8182      23 -96.8705      24 -96.6711      25 -96.6711
      26 -96.8705      27 -79.7299      28 -79.7299      29 -79.8633      30 -79.8633
```

| Site | Energy at the core (eV) | Below the element's mean (eV) | Madelung potential of the Bader charges (V) | Of the nominal charges (V) |
| --- | --- | --- | --- | --- |
| Mn1 | -93.310 | -0.26 | -23.95 | -40.84 |
| Mn2 | -93.851 | +0.28 | -21.41 | -37.01 |
| Mn3 | -93.818 | +0.25 | -21.54 | -37.63 |
| Cu1 | -96.871 | +0.10 | -14.98 | -20.64 |
| Cu2 | -96.671 | -0.10 | -15.60 | -20.62 |
| Sn1 | -79.730 | -0.07 | -26.47 | -42.70 |
| Sn2 | -79.863 | +0.07 | -25.85 | -42.52 |
| O1 | -117.078 | -0.77 | +14.68 | +29.11 |
| O2 | -118.183 | +0.34 | +15.21 | +30.51 |
| O3 | -117.594 | -0.25 | +15.64 | +18.62 |
| O4 | -117.799 | -0.05 | +15.23 | +26.86 |
| O5 | -117.749 | -0.10 | +15.38 | +27.52 |
| O6 | -117.971 | +0.13 | +15.72 | +29.91 |
| O7 | -118.287 | +0.44 | +15.76 | +18.22 |
| O8 | -118.251 | +0.41 | +15.75 | +18.73 |
| O9 | -117.689 | -0.16 | +15.39 | +27.35 |

The Madelung potentials are Ewald sums over point charges at the other nuclei. A higher one binds electrons more tightly, but it leaves out the atom's own charge and the shapes of its neighbours, so it need not follow small shifts. Their energy, E = ½ Σ qV, is -14.35 eV per atom with the Bader charges and -38.28 with the nominal ones.
